# The melt: density, structure, diffusion, conductivity and viscosity: RbXeF3, polymorph S2

The nominal charges in RbXeF3 are Rb +1, Xe +2 and F -1.

Classical molecular dynamics of the melt in a learned interatomic potential, with diffusion from mean squared displacements and viscosity from the Green–Kubo relation. A melt has no memory of a polymorph, so this holds for the composition. The box holds 240 atoms for 82 ps, so the melt cannot part into two liquids or lose a gas as a real one might, and diffusion in so small a box is somewhat too slow. The nuclei are classical, and the potential has no explicit electrons.

A box of 240 atoms was melted at 1080 K and drawn out into a cube. Copies were run at 1.05, 1.2 and 1.35 times 550 K, a working value that was set from the runs on polymorph S2 and is not a melting point. Each settled for 12 ps and was measured for 20 ps at zero pressure, and then ran for 50 ps at its mean volume with a weak thermostat. The time step was 2 fs.

A run is left out if it swelled to over 2.5 times the volume of the crystal at rest, as when something boils off, or if its volume drifted steadily by over 6% from the first three tenths of the measured stretch to the last three. So is any run hotter than one that swelled.

| T (K) | Volume over the crystal's | Drift (%) | Kept |
| --- | --- | --- | --- |
| 580 | 1.48 ± 0.03 | -4.9 | yes |
| 660 | 1.58 ± 0.03 | 3.5 | yes |
| 740 | 1.64 ± 0.07 | 10.7 | no |

At 580 and 660 K the volume still changed by over 3%, so the values there are rough.

## Density and heat capacity

The enthalpy is measured from the crystal at rest, whose volume is 20.75 Å³ per atom. Errors are from five blocks, and are doubled, since a melt's blocks are correlated. The density is 1.66054 × 54.751/V, where 54.751 is the mean atomic mass.

| T set (K) | T found (K) | Enthalpy (meV/atom) | V (Å³/atom) | Density (g/cm³) |
| --- | --- | --- | --- | --- |
| 580 | 576 | 221.9 ± 3.7 | 30.81 ± 0.71 | 2.951 ± 0.068 |
| 660 | 661 | 246.4 ± 3.6 | 32.77 ± 0.69 | 2.774 ± 0.059 |

A melt that is still settling, or boiling, shows a drift. These are successive tenths of each measured stretch, as the enthalpy and V.

| Tenth | 580 K | 660 K |
| --- | --- | --- |
| 1 | 221.2, 31.30 | 253.0, 32.26 |
| 2 | 225.7, 31.78 | 248.1, 31.41 |
| 3 | 229.3, 31.73 | 239.1, 31.81 |
| 4 | 225.0, 31.54 | 241.5, 32.59 |
| 5 | 223.7, 30.84 | 246.4, 33.75 |
| 6 | 221.9, 30.80 | 252.0, 33.74 |
| 7 | 216.9, 29.89 | 244.8, 33.36 |
| 8 | 215.3, 29.79 | 246.6, 33.21 |
| 9 | 214.4, 30.21 | 247.1, 32.82 |
| 10 | 225.7, 30.20 | 245.4, 32.75 |

A straight line's slope is Σ (T − T̄) y / Σ (T − T̄)², with the temperatures found, and its error is from the points' errors or their scatter, whichever is larger. With y = ln V the expansion is 2.63/3612 = 727 ± 368 × 10⁻⁶/K, and with y the enthalpy the heat capacity is 1041/3612 = 0.2882 meV/K per atom, or 3.34 ± 0.70 k.

## Structure

g(r) is the density of one element's atoms at a distance r from another's, over their mean density. It was gathered in steps of 0.05 Å, and is printed in steps of 0.1 Å from the first that isn't empty.

At 580 K:

| r (Å) | F–F | F–Rb | F–Xe | Rb–Rb | Rb–Xe | Xe–Xe |
| --- | --- | --- | --- | --- | --- | --- |
| 1.85 | 0 | 0 | 0.80 | 0 | 0 | 0 |
| 1.95 | 0 | 0 | 10.05 | 0 | 0 | 0 |
| 2.05 | 0 | 0 | 8.44 | 0 | 0 | 0 |
| 2.15 | 0 | 0 | 1.08 | 0 | 0 | 0 |
| 2.25 | 0.01 | 0.02 | 0.05 | 0 | 0 | 0 |
| 2.35 | 0.02 | 0.32 | 0 | 0 | 0 | 0 |
| 2.45 | 0.07 | 1.51 | 0 | 0 | 0 | 0 |
| 2.55 | 0.18 | 3.37 | 0.02 | 0 | 0 | 0 |
| 2.65 | 0.32 | 4.46 | 0.11 | 0 | 0 | 0 |
| 2.75 | 0.44 | 4.28 | 0.28 | 0 | 0 | 0 |
| 2.85 | 0.54 | 3.63 | 0.55 | 0 | 0 | 0 |
| 2.95 | 0.70 | 2.71 | 0.77 | 0 | 0 | 0 |
| 3.05 | 0.83 | 2.02 | 1.02 | 0.06 | 0 | 0 |
| 3.15 | 0.93 | 1.57 | 1.20 | 0.23 | 0.01 | 0 |
| 3.25 | 1.03 | 1.14 | 1.22 | 0.78 | 0.03 | 0 |
| 3.35 | 1.10 | 0.89 | 1.19 | 1.40 | 0.09 | 0.01 |
| 3.45 | 1.20 | 0.78 | 1.16 | 2.31 | 0.18 | 0.06 |
| 3.55 | 1.25 | 0.62 | 1.06 | 3.08 | 0.32 | 0.13 |
| 3.65 | 1.33 | 0.58 | 1.04 | 3.76 | 0.49 | 0.32 |
| 3.75 | 1.33 | 0.52 | 0.92 | 4.21 | 0.76 | 0.59 |
| 3.85 | 1.55 | 0.51 | 0.88 | 4.45 | 0.88 | 0.82 |
| 3.95 | 2.08 | 0.46 | 0.84 | 4.41 | 1.05 | 1.07 |
| 4.05 | 1.89 | 0.45 | 0.82 | 4.05 | 1.14 | 1.32 |
| 4.15 | 1.40 | 0.47 | 0.79 | 3.58 | 1.17 | 1.52 |
| 4.25 | 1.19 | 0.47 | 0.79 | 3.15 | 1.25 | 1.81 |
| 4.35 | 1.12 | 0.49 | 0.82 | 2.98 | 1.23 | 1.80 |
| 4.45 | 1.09 | 0.57 | 0.82 | 2.36 | 1.24 | 1.85 |
| 4.55 | 1.05 | 0.57 | 0.89 | 2.03 | 1.10 | 2.00 |
| 4.65 | 0.98 | 0.60 | 0.84 | 1.99 | 1.06 | 2.00 |
| 4.75 | 0.94 | 0.67 | 0.86 | 1.82 | 0.93 | 2.04 |
| 4.85 | 0.92 | 0.70 | 0.89 | 1.74 | 0.88 | 2.00 |
| 4.95 | 0.91 | 0.79 | 0.92 | 1.63 | 0.81 | 1.90 |
| 5.05 | 0.92 | 0.88 | 0.94 | 1.72 | 0.72 | 1.78 |
| 5.15 | 0.94 | 0.99 | 0.96 | 1.74 | 0.70 | 1.63 |
| 5.25 | 0.94 | 1.10 | 0.98 | 1.72 | 0.67 | 1.51 |
| 5.35 | 0.93 | 1.14 | 1.01 | 1.63 | 0.62 | 1.42 |
| 5.45 | 0.92 | 1.24 | 1.00 | 1.53 | 0.63 | 1.27 |
| 5.55 | 0.91 | 1.30 | 1.03 | 1.46 | 0.59 | 1.23 |
| 5.65 | 0.88 | 1.41 | 1.02 | 1.21 | 0.59 | 1.13 |
| 5.75 | 0.89 | 1.41 | 1.04 | 1.08 | 0.59 | 1.11 |
| 5.85 | 0.89 | 1.38 | 1.04 | 1.01 | 0.62 | 0.98 |
| 5.95 | 0.86 | 1.42 | 1.08 | 0.88 | 0.60 | 1.02 |

At 660 K:

| r (Å) | F–F | F–Rb | F–Xe | Rb–Rb | Rb–Xe | Xe–Xe |
| --- | --- | --- | --- | --- | --- | --- |
| 1.85 | 0 | 0 | 1.11 | 0 | 0 | 0 |
| 1.95 | 0 | 0 | 10.25 | 0 | 0 | 0 |
| 2.05 | 0 | 0 | 8.94 | 0 | 0 | 0 |
| 2.15 | 0 | 0 | 1.35 | 0 | 0 | 0 |
| 2.25 | 0.01 | 0.03 | 0.07 | 0 | 0 | 0 |
| 2.35 | 0.03 | 0.44 | 0 | 0 | 0 | 0 |
| 2.45 | 0.09 | 1.72 | 0 | 0 | 0 | 0 |
| 2.55 | 0.19 | 3.55 | 0.04 | 0 | 0 | 0 |
| 2.65 | 0.30 | 4.51 | 0.11 | 0 | 0 | 0 |
| 2.75 | 0.43 | 4.35 | 0.29 | 0 | 0 | 0 |
| 2.85 | 0.54 | 3.59 | 0.53 | 0.01 | 0 | 0 |
| 2.95 | 0.68 | 2.73 | 0.77 | 0.03 | 0 | 0 |
| 3.05 | 0.78 | 2.10 | 0.92 | 0.11 | 0 | 0 |
| 3.15 | 0.82 | 1.50 | 1.07 | 0.32 | 0 | 0 |
| 3.25 | 0.99 | 1.19 | 1.16 | 0.83 | 0.02 | 0 |
| 3.35 | 1.10 | 0.94 | 1.11 | 1.71 | 0.09 | 0 |
| 3.45 | 1.17 | 0.80 | 1.12 | 2.46 | 0.13 | 0.08 |
| 3.55 | 1.20 | 0.65 | 1.03 | 3.45 | 0.28 | 0.14 |
| 3.65 | 1.26 | 0.55 | 0.99 | 3.96 | 0.43 | 0.30 |
| 3.75 | 1.35 | 0.53 | 0.90 | 4.45 | 0.59 | 0.44 |
| 3.85 | 1.63 | 0.50 | 0.87 | 4.90 | 0.71 | 0.77 |
| 3.95 | 2.06 | 0.50 | 0.82 | 4.98 | 0.85 | 1.04 |
| 4.05 | 1.94 | 0.49 | 0.85 | 4.49 | 1.02 | 1.20 |
| 4.15 | 1.41 | 0.46 | 0.85 | 4.10 | 1.06 | 1.42 |
| 4.25 | 1.22 | 0.48 | 0.82 | 3.64 | 1.04 | 1.57 |
| 4.35 | 1.16 | 0.53 | 0.81 | 3.15 | 1.06 | 1.88 |
| 4.45 | 1.10 | 0.55 | 0.82 | 2.55 | 1.00 | 1.89 |
| 4.55 | 1.03 | 0.59 | 0.87 | 2.36 | 0.94 | 2.03 |
| 4.65 | 1.01 | 0.63 | 0.84 | 2.12 | 0.88 | 1.99 |
| 4.75 | 0.98 | 0.73 | 0.87 | 1.95 | 0.79 | 2.07 |
| 4.85 | 0.95 | 0.77 | 0.92 | 1.74 | 0.84 | 1.99 |
| 4.95 | 0.93 | 0.83 | 0.94 | 1.79 | 0.75 | 2.03 |
| 5.05 | 0.92 | 0.91 | 0.91 | 1.84 | 0.67 | 1.89 |
| 5.15 | 0.94 | 0.95 | 0.95 | 1.80 | 0.71 | 1.80 |
| 5.25 | 0.92 | 1.05 | 0.99 | 1.77 | 0.61 | 1.70 |
| 5.35 | 0.95 | 1.13 | 1.00 | 1.80 | 0.61 | 1.40 |
| 5.45 | 0.89 | 1.19 | 0.98 | 1.67 | 0.55 | 1.39 |
| 5.55 | 0.91 | 1.28 | 1.02 | 1.49 | 0.53 | 1.30 |
| 5.65 | 0.89 | 1.34 | 1.06 | 1.49 | 0.57 | 1.20 |
| 5.75 | 0.88 | 1.40 | 1.03 | 1.27 | 0.53 | 1.17 |
| 5.85 | 0.86 | 1.40 | 1.07 | 1.16 | 0.58 | 1.09 |
| 5.95 | 0.87 | 1.43 | 1.06 | 0.94 | 0.53 | 1.09 |

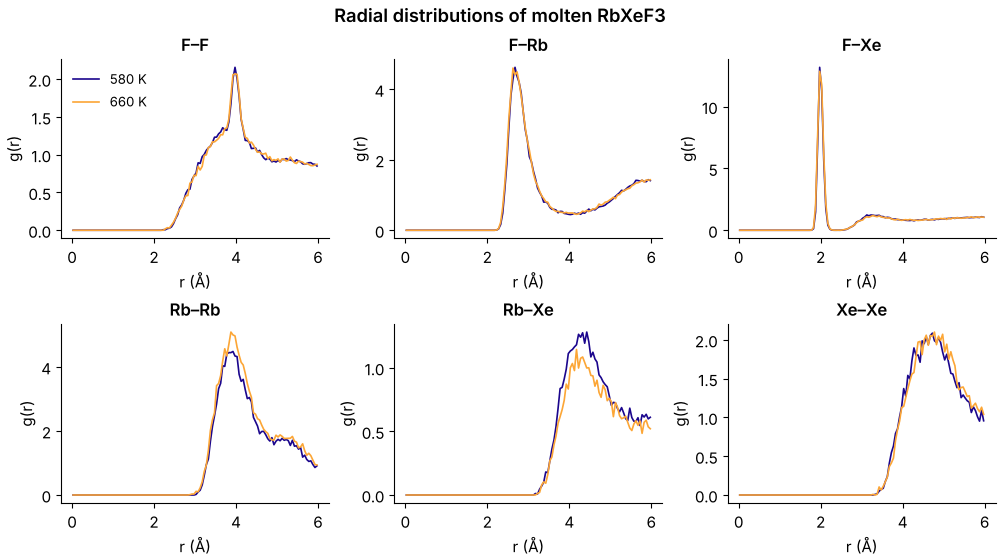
The radial distribution of each pair of elements in molten RbXeF3, at 580 and 660 K.

The number of neighbours is the integral of 4πr²ρ g(r) out to the minimum after the first peak, on the finer steps. A peak under 0.8 doesn't count, and a pair is left out unless g(r), smoothed, then falls to under 1 and under 0.6 of the peak within the range gathered.

| T (K) | Pair | Peak (Å) | Height | Minimum (Å) | Of the second round the first | Of the first round the second |
| --- | --- | --- | --- | --- | --- | --- |
| 580 | F–Rb | 2.68 | 4.6 | 4.05 | 2.09 | 6.28 |
| 660 | F–Rb | 2.62 | 4.6 | 4.20 | 2.11 | 6.32 |
| 580 | F–Xe | 1.98 | 13.2 | 2.40 | 0.67 | 2.00 |
| 660 | F–Xe | 1.98 | 12.9 | 2.45 | 0.67 | 2.00 |
| 580 | Rb–Xe | 4.42 | 1.3 | 5.65 | 3.19 | 3.19 |
| 660 | Rb–Xe | 4.17 | 1.1 | 5.55 | 2.51 | 2.51 |

## Diffusion

The mean squared displacement of F, in Å²:

| Time (ps) | 580 K | 660 K |
| --- | --- | --- |
| 0.1 | 0.35 | 0.39 |
| 0.2 | 0.82 | 0.94 |
| 0.3 | 1.33 | 1.54 |
| 0.4 | 1.82 | 2.15 |
| 0.7 | 3.09 | 3.74 |
| 1.2 | 4.83 | 5.97 |
| 1.9 | 6.79 | 8.59 |
| 3.1 | 9.56 | 12.38 |
| 5.0 | 13.22 | 17.44 |
| 7.5 | 17.55 | 23.87 |
| 10.0 | 21.28 | 29.80 |
| 12.5 | 25.57 | 35.95 |
| 15.0 | 29.83 | 41.77 |
| 17.5 | 34.73 | 47.52 |
| 20.0 | 39.68 | 53.31 |

The mean squared displacement of Rb, in Å²:

| Time (ps) | 580 K | 660 K |
| --- | --- | --- |
| 0.1 | 0.14 | 0.15 |
| 0.2 | 0.36 | 0.41 |
| 0.3 | 0.53 | 0.60 |
| 0.4 | 0.65 | 0.74 |
| 0.7 | 0.93 | 1.10 |
| 1.2 | 1.31 | 1.58 |
| 1.9 | 1.77 | 2.21 |
| 3.1 | 2.52 | 3.26 |
| 5.0 | 3.63 | 4.98 |
| 7.5 | 4.99 | 7.31 |
| 10.0 | 6.50 | 9.39 |
| 12.5 | 7.92 | 11.50 |
| 15.0 | 9.26 | 13.49 |
| 17.5 | 10.58 | 15.51 |
| 20.0 | 12.05 | 17.46 |

The mean squared displacement of Xe, in Å²:

| Time (ps) | 580 K | 660 K |
| --- | --- | --- |
| 0.1 | 0.09 | 0.09 |
| 0.2 | 0.30 | 0.33 |
| 0.3 | 0.59 | 0.65 |
| 0.4 | 0.91 | 1.03 |
| 0.7 | 1.89 | 2.21 |
| 1.2 | 3.34 | 4.11 |
| 1.9 | 5.11 | 6.55 |
| 3.1 | 7.80 | 10.36 |
| 5.0 | 11.74 | 16.07 |
| 7.5 | 16.77 | 23.83 |
| 10.0 | 21.35 | 31.53 |
| 12.5 | 26.74 | 39.53 |
| 15.0 | 32.29 | 47.10 |
| 17.5 | 38.68 | 54.75 |
| 20.0 | 45.46 | 62.07 |

D is a sixth of the slope between a tenth and four tenths of the run, with an error from resampling the atoms. The table has it in 10⁻⁵ cm²/s, which is a tenth of an Å²/ps.

| Element | 580 K | 660 K |
| --- | --- | --- |
| F | 2.91 ± 0.23 | 3.97 ± 0.29 |
| Rb | 0.93 ± 0.08 | 1.38 ± 0.11 |
| Xe | 3.71 ± 0.42 | 5.13 ± 0.53 |

## Ionic conductivity

If the ions moved independently with their nominal charges, σ would be Σ N q² D / (V kT), which is 16.02 S/cm when q is in e, D in Å²/ps, V in Å³ and kT in eV. At 580 K that is 16.02 × (144 × 1² × 0.2912 + 48 × 1² × 0.0933 + 48 × 2² × 0.3712)/(7394 × 0.0500) = 5.10 S/cm. Ions that are bound in a complex move together and carry less. So the second value uses the growth of the squared total dipole, Σ q r, between 1 and 3 ps, in the place of 6 t Σ N q² D. Its error is from five blocks.

| T (K) | Independent (S/cm) | Dipole's growth over 6 t V (e²/Å ps) | Together (S/cm) |
| --- | --- | --- | --- |
| 580 | 5.10 ± 0.38 | 3.89e-4 ± 4.98e-5 | 0.12 ± 0.02 |
| 660 | 5.81 ± 0.39 | 3.48e-4 ± 1.65e-4 | 0.10 ± 0.05 |

## Viscosity

The viscosity is V/kT times the integral of a shear stress's correlation with itself. Five independent shear stresses were followed, each in two halves of the run, and the error is the standard error of those ten. The table has the integral in mPa s against its upper limit.

| Limit (ps) | 580 K | 660 K |
| --- | --- | --- |
| 0.2 | 0.59 ± 0.05 | 0.51 ± 0.06 |
| 0.4 | 0.81 ± 0.10 | 0.71 ± 0.11 |
| 0.6 | 0.95 ± 0.16 | 0.85 ± 0.17 |
| 0.8 | 1.05 ± 0.21 | 0.96 ± 0.22 |
| 1.0 | 1.11 ± 0.25 | 1.07 ± 0.27 |
| 1.2 | 1.19 ± 0.31 | 1.18 ± 0.32 |
| 1.4 | 1.26 ± 0.36 | 1.26 ± 0.38 |
| 1.6 | 1.34 ± 0.42 | 1.36 ± 0.44 |
| 1.8 | 1.43 ± 0.47 | 1.47 ± 0.49 |
| 2.0 | 1.56 ± 0.53 | 1.59 ± 0.56 |
| 2.2 | 1.66 ± 0.58 | 1.70 ± 0.61 |
| 2.4 | 1.75 ± 0.63 | 1.79 ± 0.67 |
| 2.6 | 1.84 ± 0.66 | 1.87 ± 0.73 |
| 2.8 | 1.90 ± 0.70 | 1.95 ± 0.78 |
| 3.0 | 1.98 ± 0.73 | 2.03 ± 0.83 |
| 3.2 | 2.10 ± 0.78 | 2.09 ± 0.88 |
| 3.4 | 2.20 ± 0.83 | 2.14 ± 0.94 |
| 3.6 | 2.33 ± 0.88 | 2.20 ± 0.99 |
| 3.8 | 2.44 ± 0.91 | 2.26 ± 1.05 |
| 4.0 | 2.56 ± 0.95 | 2.31 ± 1.10 |

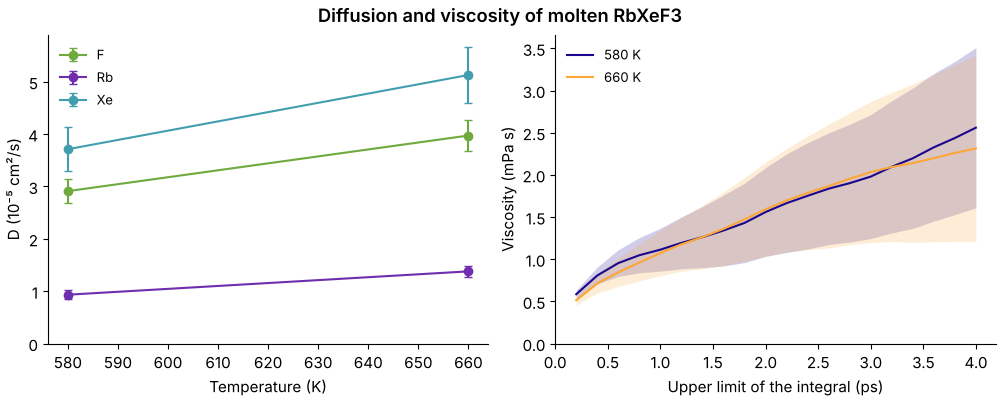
Each element's diffusion coefficient in molten RbXeF3 against temperature (left), and the Green–Kubo integral of its shear stress with its standard error (right). Its noise grows with the limit, so a viscosity is read from the first stretch that rises by under 15%, if there is one, and leaves out any later drift.

Noise grows with the limit, so the value taken is the mean over the first stretch, from 0.6, 1, 1.4 or 2 ps to twice that, in which the integral rises by under 15%. Half that stretch's change is added to its error in quadrature. Failing such a stretch the last is used, and gives only a lower limit if the rise is larger than the error. At 580 K it is over 2.03 ± 0.90 mPa s, from 2 to 4 ps. At 660 K it is 1.99 ± 0.91 mPa s, from 2 to 4 ps.
